# Inelastic neutron scattering: Y12ZnSn4, polymorph F2

Y12ZnSn4 is treated as an alloy, with no charges.

The phonons here are calculated in the learned interatomic potential that was used for the structure search.

A neutron that creates a phonon loses that phonon's energy, so the scattering at each momentum transfer Q maps the spectrum. For one mode of angular frequency ω and eigenvector e, the strength is |Σ b·exp(−Q·U·Q/2)·(Q·e)/√m|²·(n + 1)·ħ/(2ω). Σ runs over the primitive cell's N atoms, b is the natural element's coherent scattering length in pymatgen's table, U the atom's mean square displacement, m its mass and n the mode's occupation. The dynamical matrix is taken at Q with the atoms' positions in its phases, so e already holds the phase factor through which the atoms interfere. S(Q, E) is the sum of the strengths in an energy bin, averaged over the directions of Q, and divided by N and by the bin's width. Modes under 0.1 THz are left out.

Polymorph F2's values are those of ordering F2-3 (Cm, 34 atoms) alone. It stands for 100% of the weight at 300 K, which is its own and that of any other orderings that weren't calculated and are assigned to it. It is periodic, so disorder among the sites isn't included. In DFT F2-1 relaxes to the same structure as F2-3, so their shares are added. In DFT F2-2 relaxes to the same structure as F2-3, so their shares are added.

## Polymorph F2

The phonons are the learned potential's, from a supercell of 1462 atoms. In each of 40 shells of Q, 0.25 1/Å thick, 100 vectors were drawn at random. The table gives S(Q, E) in thousandths of fm² per meV and atom, averaged over ranges of Q in 1/Å. Empty rows are skipped. Below the optical modes the scattering comes from few of the vectors, and is the least sure. Warming fills the low modes, but its thermal factor also weakens every one-phonon line, so the warm spectrum can lie under the cold one at high energies.

| Energy (meV) | 20 K, Q 0 to 2 | 20 K, Q 2 to 4 | 20 K, Q 4 to 6 | 20 K, Q 6 to 8 | 20 K, Q 8 to 10 | 300 K, Q 2 to 10 |
| --- | --- | --- | --- | --- | --- | --- |
| 0.0 to 0.6 | 4.2 | 27.7 | 84.0 | 116.5 | 166.3 | 357.9 |
| 0.6 to 1.2 | 6.8 | 77.3 | 199.6 | 321.9 | 364.8 | 925.9 |
| 1.2 to 1.9 | 6.3 | 66.3 | 147.4 | 250.8 | 326.5 | 684.4 |
| 1.9 to 2.5 | 12.5 | 95.6 | 203.5 | 284.8 | 337.3 | 472.3 |
| 2.5 to 3.1 | 1.2 | 13.8 | 35.9 | 49.7 | 72.4 | 145.2 |
| 3.1 to 3.7 | 0.9 | 14.3 | 39.7 | 75.2 | 113.5 | 227.8 |
| 3.7 to 4.3 | 1.0 | 32.9 | 74.5 | 90.4 | 178.6 | 317.4 |
| 4.3 to 4.9 | 2.5 | 42.5 | 116.9 | 211.9 | 332.6 | 511.9 |
| 4.9 to 5.6 | 2.3 | 39.7 | 107.4 | 186.3 | 259.2 | 402.6 |
| 5.6 to 6.2 | 2.3 | 36.8 | 94.5 | 167.7 | 244.4 | 342.7 |
| 6.2 to 6.8 | 3.5 | 50.4 | 117.1 | 232.6 | 365.1 | 436.8 |
| 6.8 to 7.4 | 3.4 | 51.7 | 127.8 | 251.1 | 384.7 | 430.9 |
| 7.4 to 8.0 | 4.3 | 58.8 | 163.8 | 277.4 | 428.0 | 473.0 |
| 8.0 to 8.6 | 4.9 | 66.3 | 170.7 | 302.7 | 468.9 | 483.9 |
| 8.6 to 9.3 | 5.7 | 71.9 | 188.9 | 340.6 | 542.9 | 529.3 |
| 9.3 to 9.9 | 4.9 | 52.7 | 137.6 | 251.6 | 375.0 | 366.1 |
| 9.9 to 10.5 | 6.1 | 66.1 | 173.6 | 306.5 | 479.5 | 446.9 |
| 10.5 to 11.1 | 5.5 | 56.5 | 146.9 | 281.0 | 416.1 | 374.0 |
| 11.1 to 11.7 | 6.6 | 61.1 | 151.8 | 295.3 | 437.6 | 367.8 |
| 11.7 to 12.3 | 7.1 | 57.7 | 155.5 | 286.9 | 432.5 | 344.7 |
| 12.3 to 13.0 | 8.8 | 64.6 | 170.4 | 316.4 | 489.5 | 372.0 |
| 13.0 to 13.6 | 10.1 | 73.3 | 196.4 | 363.5 | 562.2 | 408.2 |
| 13.6 to 14.2 | 8.7 | 59.4 | 158.2 | 289.7 | 455.2 | 317.0 |
| 14.2 to 14.8 | 8.7 | 52.4 | 143.3 | 269.8 | 408.8 | 283.0 |
| 14.8 to 15.4 | 9.7 | 53.6 | 145.6 | 271.6 | 399.1 | 278.4 |
| 15.4 to 16.1 | 7.2 | 44.2 | 114.8 | 215.8 | 326.5 | 218.2 |
| 16.1 to 16.7 | 7.5 | 41.2 | 109.3 | 214.7 | 316.8 | 207.6 |
| 16.7 to 17.3 | 6.7 | 36.6 | 96.7 | 177.3 | 266.5 | 172.7 |
| 17.3 to 17.9 | 6.2 | 34.2 | 89.4 | 167.8 | 263.0 | 162.3 |
| 17.9 to 18.5 | 6.9 | 36.0 | 90.8 | 166.1 | 281.8 | 163.6 |
| 18.5 to 19.1 | 2.5 | 14.5 | 37.9 | 66.3 | 102.7 | 61.6 |
| 19.1 to 19.8 | 3.9 | 21.5 | 55.4 | 105.2 | 157.0 | 89.0 |
| 19.8 to 20.4 | 3.1 | 17.3 | 41.9 | 70.8 | 122.9 | 67.3 |
| 20.4 to 21.0 | 6.0 | 28.8 | 76.5 | 154.9 | 225.3 | 133.8 |
| 21.0 to 21.6 | 6.1 | 28.2 | 78.7 | 139.8 | 208.3 | 123.1 |
| 21.6 to 22.2 | 2.8 | 12.4 | 31.9 | 55.9 | 95.8 | 50.4 |
| 22.2 to 22.8 | 5.7 | 27.7 | 66.3 | 118.1 | 187.7 | 89.7 |
| 22.8 to 23.5 | 4.0 | 19.4 | 51.1 | 95.9 | 146.2 | 81.4 |
| 23.5 to 24.1 | 3.8 | 15.1 | 37.5 | 66.3 | 96.2 | 38.6 |

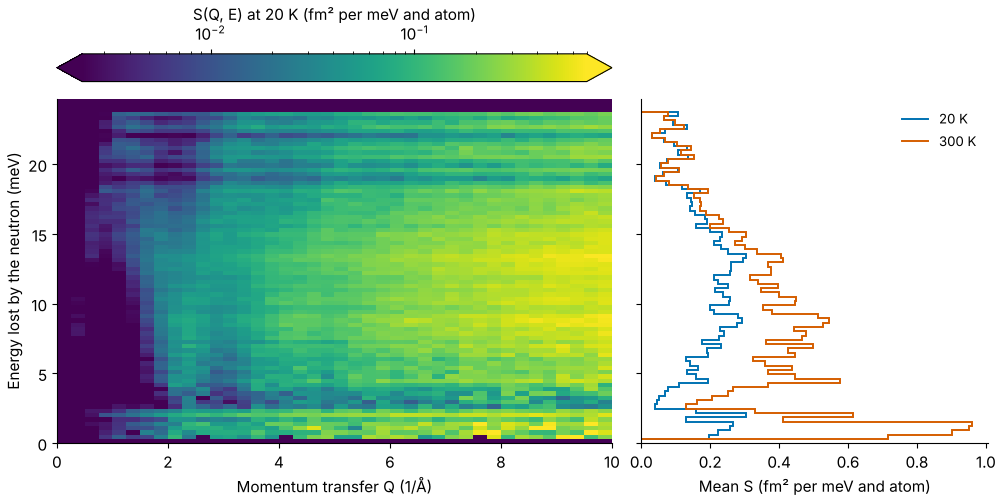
The coherent one-phonon scattering by a powder of F2 at 20 K (left, on a logarithmic scale), and its mean over Q from 2 to 10 1/Å at two temperatures (right). The speckle comes from sampling 100 vectors in each shell of Q.

These are the peaks of the mean spectrum at 20 K. A peak is a bin, 0.31 meV wide, that stands over three combined standard errors above the dip between it and any higher one. The search starts after the first bin that lies wholly above 0.1 THz, and at most the ten highest are listed.

| Energy (meV) | THz | S (fm² per meV and atom) | Standard error of S over ten batches of directions |
| --- | --- | --- | --- |
| 2.0 | 0.49 | 0.3028 | ±0.0091 |
| 4.5 | 1.08 | 0.1938 | ±0.0074 |
| 6.9 | 1.68 | 0.2321 | ±0.0044 |
| 8.8 | 2.13 | 0.2920 | ±0.0040 |
| 10.3 | 2.50 | 0.2587 | ±0.0048 |
| 11.3 | 2.72 | 0.2506 | ±0.0046 |
| 13.4 | 3.25 | 0.3024 | ±0.0067 |
| 15.0 | 3.62 | 0.2356 | ±0.0047 |
| 15.9 | 3.84 | 0.1915 | ±0.0031 |
| 18.1 | 4.37 | 0.1690 | ±0.0026 |

## Limits

As a test, six supercells were drawn from the harmonic phonons' own distribution of displacements, with zero-point motion. This is the rms force that the harmonic constants miss in them, as a share of the whole, at the first of 100, 300 and 600 K where it passes 40%. The test's supercell is smaller than the phonons', and has harmonic constants of its own. A large share need not shift an element's mean frequency much.

| T (K) | All atoms of F2 | Zn | Y | Sn |
| --- | --- | --- | --- | --- |
| 100 | 26% | 59% | 24% | 14% |
| 300 | 64% | 94% | 59% | 21% |

The bars cover the sampling alone. Incoherent scattering, absorption, scattering by several phonons and the modes' widths are left out, as is which Q and E an instrument can reach. With the force constants interpolated between the supercell's own wave vectors, F2 has imaginary modes down to 0.45i THz, which are left out of any sum that meets them. At q = (−1, 0, 1) in the conventional cell's reciprocal axes, interpolation gives 0.45i THz, and a supercell that holds that wave vector gives 0.46i THz. So the structure may distort when cold, and values that hang on the lowest modes are unsure. In F2 64% of the rms force at 300 K isn't harmonic, so its values at that temperature and above are rough. For Zn in F2 59% of the rms force isn't harmonic at 100 K, so that element's motion is rough from there.
